# Raman spectra of a single crystal: Lu3B8Sb5O24, polymorph S11

The nominal charges in Lu3B8Sb5O24 are Lu +3, B +3, Sb +3 and O -2.

The modes are from r²SCAN+rVV10, and the response to a field from r²SCAN, in our DFT code.

A single crystal shows a mode's Raman tensor entry by entry. With the laser polarised along i and the analyser along j, a line's area goes as the square of the entry ij, summed over a degenerate mode's partners, times (ν₀ − ν)⁴ (n + 1)/ν, as in a powder. The tensors are those calculated for the Raman spectrum, in the Cartesian axes of the relaxed cell, and are printed in its log.

The largest area is that of the mode at 451 cm⁻¹ (A) in the geometry xx, where the squared entry is 7.8178 Å⁴/amu. With that as 100, at 532 nm and 300 K, the areas are:

| cm⁻¹ | Symmetry | xx | yy | zz | yz | xz | xy |
| --- | --- | --- | --- | --- | --- | --- | --- |
| 47.5 | A | 1.5 | 1.5 | 14.0 | 0.1 | 0.5 | 4.2 |
| 63.4 | A | 0.4 | 30.8 | 2.9 | 5.7 | 0.8 | 15.9 |
| 68.5 | A | 1.6 | 5.2 | 3.9 | 0.0 | 4.7 | 3.7 |
| 75.7 | A | 29.3 | 4.4 | 4.2 | 2.5 | 1.5 | 3.6 |
| 81.0 | A | 55.1 | 0.0 | 0.0 | 0.7 | 0.2 | 3.0 |
| 85.3 | A | 0.3 | 16.5 | 3.3 | 0.4 | 0.5 | 0.7 |
| 88.8 | A | 0.9 | 0.0 | 2.0 | 0.7 | 0.5 | 0.0 |
| 95.9 | A | 0.0 | 20.6 | 0.5 | 0.1 | 1.1 | 0.8 |
| 102.0 | A | 3.6 | 19.8 | 2.2 | 0.0 | 0.0 | 0.3 |
| 106.6 | A | 10.1 | 0.9 | 0.1 | 2.0 | 0.3 | 0.1 |
| 109.0 | A | 0.3 | 10.5 | 16.1 | 0.0 | 0.6 | 0.2 |
| 112.8 | A | 16.2 | 11.1 | 11.5 | 0.1 | 5.9 | 0.4 |
| 116.7 | A | 42.4 | 20.0 | 10.4 | 0.0 | 1.4 | 0.0 |
| 119.6 | A | 1.6 | 13.2 | 6.7 | 6.4 | 5.0 | 1.1 |
| 126.8 | A | 63.5 | 16.3 | 20.5 | 0.6 | 0.1 | 1.3 |
| 129.9 | A | 44.4 | 8.7 | 3.3 | 7.4 | 0.1 | 21.8 |
| 131.3 | A | 6.8 | 3.4 | 0.0 | 1.3 | 0.4 | 1.6 |
| 136.1 | A | 2.8 | 5.4 | 4.1 | 6.3 | 4.6 | 0.4 |
| 145.4 | A | 0.7 | 2.9 | 0.4 | 0.5 | 0.9 | 3.7 |
| 151.4 | A | 2.1 | 9.3 | 5.4 | 0.3 | 6.7 | 4.9 |
| 155.2 | A | 1.4 | 13.8 | 5.3 | 0.9 | 0.4 | 0.1 |
| 160.9 | A | 10.3 | 12.1 | 0.8 | 0.4 | 0.6 | 0.9 |
| 164.9 | A | 0.7 | 1.8 | 0.1 | 0.7 | 1.9 | 0.1 |
| 165.6 | A | 0.0 | 3.7 | 5.0 | 4.2 | 0.2 | 0.0 |
| 170.5 | A | 4.6 | 7.4 | 0.3 | 2.0 | 2.4 | 0.4 |
| 176.2 | A | 8.7 | 0.6 | 0.3 | 1.3 | 4.3 | 0.9 |
| 179.7 | A | 0.0 | 6.8 | 2.9 | 0.9 | 10.2 | 0.2 |
| 182.8 | A | 0.1 | 0.0 | 0.1 | 0.3 | 0.4 | 1.1 |
| 186.8 | A | 2.3 | 0.7 | 8.1 | 0.9 | 2.0 | 0.5 |
| 190.1 | A | 3.6 | 1.2 | 1.9 | 0.7 | 1.4 | 2.7 |
| 194.5 | A | 4.6 | 4.5 | 0.9 | 2.2 | 0.0 | 0.5 |
| 198.8 | A | 13.1 | 3.7 | 0.6 | 0.6 | 1.2 | 5.8 |
| 204.8 | A | 4.8 | 5.2 | 5.8 | 3.3 | 14.9 | 13.1 |
| 206.5 | A | 2.3 | 1.9 | 1.0 | 1.9 | 1.6 | 1.9 |
| 211.1 | A | 8.4 | 0.7 | 0.1 | 0.4 | 0.0 | 3.6 |
| 213.2 | A | 0.0 | 0.2 | 1.8 | 0.7 | 0.0 | 0.3 |
| 216.6 | A | 5.3 | 4.0 | 0.5 | 4.2 | 4.4 | 0.1 |
| 225.6 | A | 1.8 | 1.3 | 0.2 | 0.0 | 2.0 | 0.6 |
| 231.3 | A | 24.0 | 12.4 | 6.7 | 0.0 | 0.1 | 0.2 |
| 232.6 | A | 8.1 | 1.5 | 0.4 | 2.1 | 3.3 | 0.0 |
| 239.0 | A | 26.8 | 5.4 | 4.8 | 0.3 | 0.1 | 0.8 |
| 243.2 | A | 1.9 | 0.7 | 3.4 | 0.9 | 0.9 | 0.9 |
| 247.7 | A | 17.7 | 2.4 | 4.0 | 0.1 | 4.1 | 0.6 |
| 253.3 | A | 3.2 | 14.8 | 12.9 | 9.5 | 4.8 | 11.3 |
| 257.0 | A | 1.6 | 5.2 | 21.9 | 0.6 | 0.5 | 0.4 |
| 259.4 | A | 0.2 | 9.1 | 1.6 | 0.2 | 0.0 | 0.6 |
| 268.7 | A | 1.3 | 2.6 | 0.0 | 0.0 | 2.7 | 0.4 |
| 273.0 | A | 13.6 | 6.7 | 7.5 | 0.1 | 0.6 | 1.6 |
| 279.0 | A | 1.7 | 0.0 | 1.9 | 0.0 | 2.7 | 2.3 |
| 284.1 | A | 36.8 | 6.7 | 7.2 | 0.5 | 6.1 | 6.5 |
| 289.6 | A | 31.2 | 2.1 | 0.9 | 4.3 | 2.5 | 0.4 |
| 302.3 | A | 2.2 | 0.1 | 7.2 | 0.1 | 2.1 | 3.3 |
| 305.6 | A | 19.0 | 0.4 | 0.0 | 4.0 | 0.1 | 0.4 |
| 315.6 | A | 3.5 | 0.1 | 0.7 | 0.6 | 0.6 | 0.1 |
| 335.6 | A | 8.7 | 0.0 | 32.0 | 1.0 | 2.4 | 0.9 |
| 335.9 | A | 1.1 | 1.7 | 2.7 | 0.3 | 0.0 | 0.1 |
| 338.3 | A | 1.7 | 48.6 | 16.4 | 1.6 | 0.1 | 0.4 |
| 344.0 | A | 17.0 | 0.1 | 0.4 | 3.0 | 0.0 | 0.0 |
| 360.1 | A | 1.5 | 0.8 | 16.3 | 2.5 | 1.1 | 1.8 |
| 362.8 | A | 1.5 | 22.9 | 0.1 | 2.4 | 2.1 | 0.0 |
| 369.2 | A | 14.0 | 0.4 | 0.0 | 4.9 | 0.7 | 1.6 |
| 390.4 | A | 0.4 | 16.1 | 8.9 | 1.0 | 0.9 | 0.6 |
| 401.8 | A | 3.8 | 19.5 | 23.9 | 7.2 | 3.9 | 3.5 |
| 406.0 | A | 0.0 | 3.3 | 25.5 | 2.8 | 0.1 | 0.5 |
| 431.0 | A | 17.4 | 42.4 | 5.2 | 0.5 | 1.0 | 1.9 |
| 445.4 | A | 4.3 | 5.1 | 10.4 | 0.6 | 0.0 | 1.4 |
| 451.1 | A | 100.0 | 44.3 | 46.1 | 0.3 | 0.2 | 0.4 |
| 466.0 | A | 25.2 | 37.7 | 30.1 | 0.3 | 1.0 | 0.5 |
| 497.4 | A | 7.6 | 0.3 | 2.7 | 0.3 | 0.2 | 0.1 |
| 546.7 | A | 9.4 | 4.6 | 5.6 | 0.1 | 0.4 | 0.5 |
| 561.4 | A | 2.8 | 5.3 | 4.2 | 0.3 | 0.0 | 0.0 |
| 563.7 | A | 0.0 | 0.0 | 0.0 | 0.3 | 0.0 | 0.0 |
| 568.2 | A | 2.5 | 4.2 | 3.0 | 0.1 | 0.3 | 0.2 |
| 580.7 | A | 0.6 | 8.2 | 1.0 | 0.3 | 0.0 | 0.1 |
| 585.5 | A | 1.2 | 1.5 | 0.0 | 0.2 | 0.6 | 0.0 |
| 586.4 | A | 7.8 | 2.1 | 8.1 | 0.4 | 0.2 | 0.1 |
| 594.5 | A | 4.8 | 2.1 | 9.6 | 0.2 | 0.1 | 0.0 |
| 648.8 | A | 1.0 | 16.6 | 30.7 | 0.3 | 0.1 | 0.4 |
| 656.2 | A | 8.9 | 0.5 | 12.6 | 7.0 | 0.9 | 4.5 |
| 660.0 | A | 0.3 | 1.3 | 0.3 | 0.9 | 1.5 | 0.3 |
| 662.3 | A | 2.9 | 0.1 | 4.1 | 1.9 | 1.6 | 0.0 |
| 669.6 | A | 23.8 | 14.4 | 8.9 | 0.7 | 2.8 | 1.2 |
| 670.2 | A | 2.3 | 4.7 | 0.0 | 0.9 | 0.3 | 0.0 |
| 679.6 | A | 4.8 | 0.0 | 0.4 | 0.6 | 0.1 | 0.0 |
| 687.9 | A | 0.5 | 0.6 | 3.2 | 0.2 | 0.1 | 0.0 |
| 695.2 | A | 0.2 | 0.2 | 0.2 | 0.2 | 0.1 | 0.1 |
| 702.7 | A | 2.7 | 0.1 | 1.0 | 0.1 | 0.1 | 0.0 |
| 706.1 | A | 0.6 | 0.0 | 3.5 | 1.6 | 0.2 | 0.7 |
| 711.7 | A | 0.7 | 3.7 | 5.0 | 1.3 | 0.4 | 0.0 |
| 714.5 | A | 0.0 | 0.7 | 0.6 | 0.3 | 0.1 | 0.1 |
| 723.6 | A | 8.7 | 18.0 | 11.3 | 1.5 | 0.5 | 0.3 |
| 725.3 | A | 0.1 | 5.3 | 1.8 | 1.1 | 0.0 | 1.0 |
| 732.6 | A | 1.4 | 5.3 | 2.1 | 0.0 | 0.3 | 0.0 |
| 925.4 | A | 0.2 | 0.6 | 1.3 | 0.4 | 0.0 | 0.1 |
| 930.2 | A | 0.8 | 0.3 | 0.2 | 0.0 | 0.1 | 0.0 |
| 933.7 | A | 1.1 | 0.8 | 0.4 | 0.2 | 0.0 | 0.4 |
| 936.9 | A | 2.7 | 0.0 | 1.0 | 0.5 | 0.1 | 0.2 |
| 937.9 | A | 0.5 | 0.2 | 1.3 | 0.1 | 0.5 | 0.7 |
| 943.2 | A | 0.4 | 0.2 | 0.2 | 0.2 | 0.0 | 0.0 |
| 956.4 | A | 1.0 | 1.0 | 0.5 | 2.2 | 0.3 | 0.1 |
| 973.4 | A | 0.1 | 0.2 | 0.0 | 0.1 | 1.1 | 0.2 |
| 1125.2 | A | 8.0 | 13.3 | 0.0 | 0.9 | 0.2 | 0.2 |
| 1154.4 | A | 5.8 | 2.1 | 12.2 | 0.6 | 0.6 | 0.6 |
| 1162.4 | A | 1.0 | 0.8 | 2.0 | 0.3 | 0.0 | 0.1 |
| 1174.3 | A | 0.8 | 1.4 | 0.7 | 0.0 | 0.1 | 0.0 |
| 1191.6 | A | 1.6 | 3.4 | 8.7 | 0.9 | 0.1 | 0.0 |
| 1201.8 | A | 8.9 | 0.0 | 5.8 | 0.1 | 0.3 | 0.0 |
| 1223.2 | A | 9.6 | 0.6 | 0.8 | 0.8 | 0.3 | 0.7 |
| 1243.3 | A | 5.5 | 0.6 | 0.5 | 0.0 | 0.1 | 0.1 |
| 1316.0 | A | 0.1 | 1.2 | 2.6 | 0.8 | 1.8 | 1.5 |
| 1323.8 | A | 8.0 | 1.8 | 0.1 | 0.5 | 0.5 | 0.1 |
| 1333.9 | A | 21.1 | 1.4 | 0.2 | 1.9 | 0.4 | 0.0 |
| 1354.1 | A | 1.3 | 1.5 | 8.4 | 2.4 | 2.3 | 1.9 |
| 1366.2 | A | 20.6 | 0.5 | 1.5 | 0.2 | 0.0 | 0.1 |
| 1379.1 | A | 1.1 | 0.7 | 0.2 | 0.0 | 0.0 | 0.2 |
| 1394.3 | A | 0.2 | 27.4 | 10.6 | 0.2 | 0.3 | 0.6 |
| 1429.3 | A | 8.7 | 0.1 | 0.2 | 0.5 | 0.0 | 0.3 |

The polar modes' values are for transverse waves, and a geometry that makes a longitudinal or an oblique wave would shift them.

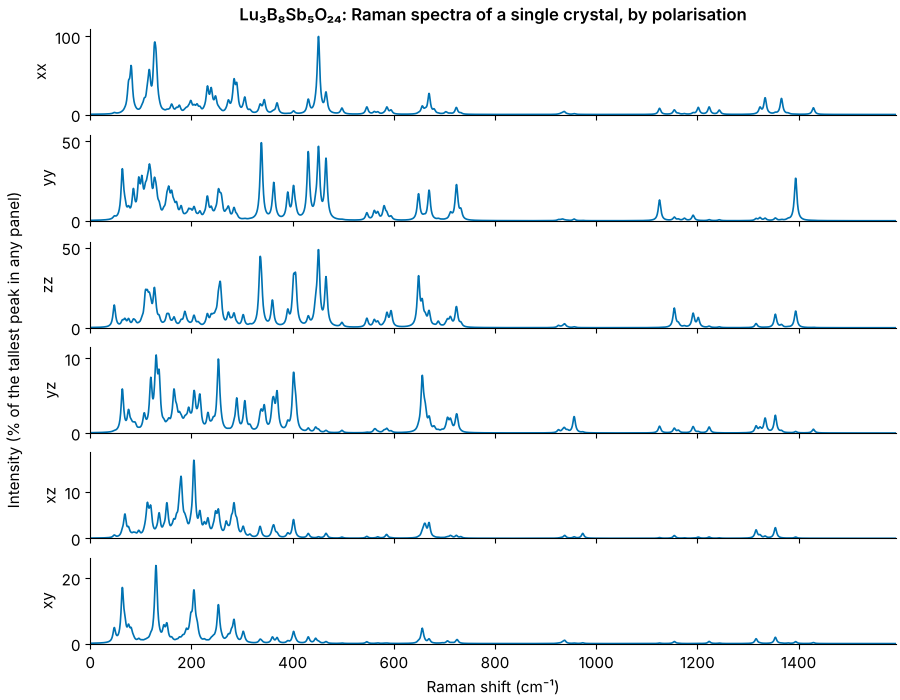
The Raman spectra of a single crystal of polymorph S11 of Lu3B8Sb5O24 at 532 nm and 300 K, with resonance left out. Each panel's two letters are the Cartesian axes along which the incoming and the scattered light are polarised, and each has its own scale. Lines are drawn 6 cm⁻¹ wide.
